# Raman spectrum: Mn2Cu2Sn2O9, polymorph F1

The nominal charges in Mn2Cu2Sn2O9 are Mn +4, Cu +1, Sn +4 and O -2.

The state of this polymorph that was run is F1-1.

## The Raman tensors

A vibration scatters light if it changes the polarisability. The modes are from r²SCAN+rVV10 with a Hubbard U of 4.14 eV on Cu and 5.55 eV on Mn. Each allowed mode was frozen in, by 0.03 Å for the atom that moves most and in both senses, and ε∞ was calculated for both in HSE06, in our DFT code, on a mesh of 4×3×3 k-points. The slope of the polarisability is V/4π times that of ε∞, and was averaged over the symmetry. This took the place of third-order perturbation theory, which was used only without spin.

The log of the vibrations tells of the spins and the U.

Our DFT code returned these values of ε∞, as xx, yy, zz, yz, xz and xy, with the normal coordinate Q in Å √amu:

| cm⁻¹ | Symmetry | Q | At +Q | At −Q |
| --- | --- | --- | --- | --- |
| 97.7 | Ag | 0.3618 | 5.043686 4.468817 4.690096 -0.251090 -0.058502 0.060640 | 5.032846 4.458208 4.707631 -0.245982 -0.058833 0.064269 |
| 107.5 | Ag | 0.5003 | 5.035559 4.460990 4.697313 -0.250307 -0.062773 0.065692 | 5.040579 4.465923 4.700625 -0.246857 -0.054483 0.059393 |
| 122.4 | Ag | 0.4740 | 5.035951 4.465559 4.688759 -0.247719 -0.056282 0.060707 | 5.040276 4.461773 4.709626 -0.249095 -0.060595 0.064159 |
| 131.4 | Ag | 0.5942 | 5.050185 4.474247 4.703799 -0.252023 -0.053535 0.055642 | 5.026416 4.452869 4.693742 -0.245069 -0.063755 0.069377 |
| 136.4 | Ag | 0.6901 | 5.032721 4.469751 4.708122 -0.248811 -0.056543 0.061203 | 5.045366 4.458946 4.691581 -0.248201 -0.060700 0.064323 |
| 145.2 | Ag | 0.5345 | 5.033716 4.467713 4.706829 -0.246199 -0.060797 0.066627 | 5.043335 4.460245 4.692748 -0.250331 -0.056240 0.058528 |
| 157.4 | Ag | 0.4675 | 5.041022 4.465166 4.702961 -0.249074 -0.060888 0.063498 | 5.036259 4.462932 4.696653 -0.247784 -0.056457 0.061631 |
| 165.9 | Ag | 0.4060 | 5.044843 4.460154 4.683537 -0.251830 -0.058953 0.056487 | 5.031179 4.466768 4.713815 -0.244920 -0.057925 0.068863 |
| 180.1 | Ag | 0.6350 | 5.034567 4.457995 4.692285 -0.251009 -0.057188 0.059998 | 5.044041 4.471492 4.708277 -0.245625 -0.060253 0.065066 |
| 200.9 | Ag | 0.5689 | 5.039149 4.471769 4.687886 -0.250262 -0.061765 0.067080 | 5.040687 4.458473 4.712646 -0.246751 -0.055676 0.057753 |
| 213.8 | Ag | 0.3494 | 5.039316 4.464792 4.696663 -0.247873 -0.062917 0.060425 | 5.037734 4.462630 4.702416 -0.249326 -0.054387 0.064488 |
| 228.6 | Ag | 0.3971 | 5.034994 4.467088 4.705396 -0.242698 -0.061372 0.064270 | 5.043037 4.461108 4.693717 -0.254542 -0.055694 0.060566 |
| 232.5 | Ag | 0.5655 | 5.052420 4.485566 4.716997 -0.243551 -0.053053 0.057088 | 5.027034 4.444738 4.684561 -0.253058 -0.064013 0.067703 |
| 247.2 | Ag | 0.6320 | 5.039810 4.467173 4.692289 -0.248072 -0.064035 0.061977 | 5.042201 4.464991 4.710348 -0.249556 -0.053644 0.063630 |
| 265.7 | Ag | 0.3994 | 5.051231 4.467846 4.685534 -0.250241 -0.058077 0.061774 | 5.027098 4.460894 4.714501 -0.246694 -0.059211 0.063367 |
| 274.6 | Ag | 0.2740 | 5.040728 4.464302 4.701116 -0.244443 -0.061070 0.063342 | 5.036499 4.463623 4.697678 -0.252298 -0.056310 0.061756 |
| 290.6 | Ag | 0.3284 | 5.043415 4.478611 4.707076 -0.245236 -0.059473 0.060827 | 5.034220 4.450320 4.692332 -0.251157 -0.057782 0.064144 |
| 295.8 | Ag | 0.2835 | 5.029734 4.454081 4.702874 -0.247286 -0.066612 0.064160 | 5.047676 4.474556 4.696337 -0.249093 -0.050550 0.060684 |
| 325.0 | Ag | 0.2189 | 5.045184 4.475641 4.699221 -0.242861 -0.058566 0.061254 | 5.031944 4.453328 4.699839 -0.253309 -0.058863 0.063727 |
| 332.8 | Ag | 0.3875 | 5.053561 4.482346 4.700792 -0.250612 -0.058082 0.064701 | 5.026814 4.448242 4.700591 -0.246766 -0.059041 0.060274 |
| 346.4 | Ag | 0.3717 | 5.041106 4.461860 4.701971 -0.245914 -0.055008 0.062275 | 5.037552 4.470026 4.699616 -0.249625 -0.062274 0.063269 |
| 376.8 | Ag | 0.3381 | 5.025753 4.441233 4.682450 -0.257538 -0.055358 0.058715 | 5.051555 4.489238 4.718332 -0.238063 -0.061896 0.066228 |
| 383.6 | Ag | 0.2609 | 5.035831 4.461508 4.690744 -0.253964 -0.064435 0.059178 | 5.041460 4.466766 4.708172 -0.243014 -0.053029 0.065665 |
| 408.3 | Ag | 0.2841 | 5.035510 4.471768 4.698490 -0.251523 -0.052882 0.055865 | 5.041677 4.456967 4.700833 -0.244700 -0.064399 0.069104 |
| 410.3 | Ag | 0.3356 | 5.023860 4.436653 4.682721 -0.240006 -0.063535 0.062796 | 5.054634 4.493494 4.716889 -0.256673 -0.053887 0.062595 |
| 413.6 | Ag | 0.3016 | 5.042656 4.465143 4.692455 -0.251501 -0.068583 0.077924 | 5.032088 4.463169 4.706907 -0.244335 -0.048154 0.047109 |
| 441.4 | Ag | 0.2730 | 5.038359 4.458524 4.685564 -0.250899 -0.056228 0.057572 | 5.038981 4.469512 4.714047 -0.245482 -0.061262 0.067694 |
| 472.1 | Ag | 0.2604 | 5.054160 4.478202 4.706966 -0.241768 -0.051862 0.068328 | 5.023005 4.449749 4.691129 -0.254923 -0.065628 0.056564 |
| 482.8 | Ag | 0.2620 | 5.033848 4.457000 4.666819 -0.249293 -0.058423 0.057262 | 5.042997 4.470244 4.733951 -0.246487 -0.059042 0.067552 |
| 492.1 | Ag | 0.3221 | 5.046241 4.475573 4.714138 -0.243003 -0.059786 0.060726 | 5.032823 4.454304 4.687071 -0.253185 -0.057464 0.064383 |
| 518.3 | Ag | 0.3371 | 5.038957 4.468776 4.689147 -0.252250 -0.068884 0.074613 | 5.040615 4.460840 4.711898 -0.244639 -0.049233 0.050423 |
| 522.6 | Ag | 0.3215 | 5.047546 4.482471 4.717966 -0.246234 -0.059440 0.057621 | 5.032611 4.451029 4.683876 -0.248445 -0.058840 0.067041 |
| 527.9 | Ag | 0.3161 | 5.045456 4.466811 4.693858 -0.247902 -0.057956 0.060652 | 5.032765 4.462105 4.706105 -0.249314 -0.059233 0.063852 |
| 555.2 | Ag | 0.2475 | 5.042232 4.463984 4.698046 -0.249696 -0.061541 0.064298 | 5.035092 4.465436 4.701272 -0.246701 -0.056044 0.060645 |
| 575.9 | Ag | 0.2383 | 5.047933 4.462388 4.704450 -0.249361 -0.056988 0.063890 | 5.038602 4.468176 4.697627 -0.248309 -0.061427 0.061446 |
| 584.4 | Ag | 0.3545 | 5.032243 4.473289 4.692584 -0.239176 -0.074373 0.072202 | 5.055019 4.464419 4.712152 -0.255642 -0.043183 0.052764 |
| 592.0 | Ag | 0.2759 | 5.050621 4.471942 4.705959 -0.256170 -0.062543 0.063194 | 5.031491 4.458223 4.698182 -0.241080 -0.054563 0.061615 |
| 608.5 | Ag | 0.2838 | 5.047606 4.473570 4.707753 -0.249081 -0.063114 0.068549 | 5.033672 4.457000 4.695045 -0.248260 -0.054462 0.056932 |
| 636.3 | Ag | 0.2511 | 5.021826 4.467607 4.695760 -0.239144 -0.063967 0.063018 | 5.062988 4.467654 4.712360 -0.260018 -0.053340 0.062029 |
| 687.6 | Ag | 0.2319 | 5.048443 4.453639 4.691829 -0.255911 -0.058332 0.062015 | 5.032769 4.476352 4.711504 -0.241347 -0.059332 0.063020 |
| 705.0 | Ag | 0.2994 | 5.045476 4.472718 4.710533 -0.251527 -0.056500 0.056968 | 5.033266 4.458090 4.691906 -0.244978 -0.059091 0.066303 |
| 757.3 | Ag | 0.2368 | 5.040739 4.490530 4.716327 -0.228622 -0.064391 0.062932 | 5.042823 4.441729 4.691486 -0.268138 -0.051999 0.060438 |

So the Raman tensors, in Å²/√amu, are as follows, with one for each partner of a degenerate mode.

| cm⁻¹ | Symmetry | xx | yy | zz | yz | xz | xy |
| --- | --- | --- | --- | --- | --- | --- | --- |
| 97.7 | Ag | 0.396 | 0.387 | -0.640 | -0.187 | 0.012 | -0.133 |
| 107.5 | Ag | -0.133 | -0.130 | -0.087 | -0.091 | -0.219 | 0.166 |
| 122.4 | Ag | -0.121 | 0.106 | -0.582 | 0.038 | 0.120 | -0.096 |
| 131.4 | Ag | 0.529 | 0.475 | 0.224 | -0.155 | 0.227 | -0.305 |
| 136.4 | Ag | -0.242 | 0.207 | 0.317 | -0.012 | 0.080 | -0.060 |
| 145.2 | Ag | -0.238 | 0.185 | 0.348 | 0.102 | -0.113 | 0.200 |
| 157.4 | Ag | 0.135 | 0.063 | 0.178 | -0.036 | -0.125 | 0.053 |
| 165.9 | Ag | 0.445 | -0.215 | -0.985 | -0.225 | -0.034 | -0.403 |
| 180.1 | Ag | -0.197 | -0.281 | -0.333 | -0.112 | 0.064 | -0.105 |
| 200.9 | Ag | -0.036 | 0.309 | -0.575 | -0.082 | -0.142 | 0.217 |
| 213.8 | Ag | 0.060 | 0.082 | -0.218 | 0.055 | -0.323 | -0.154 |
| 228.6 | Ag | -0.268 | 0.199 | 0.389 | 0.394 | -0.189 | 0.123 |
| 232.5 | Ag | 0.593 | 0.954 | 0.758 | 0.222 | 0.256 | -0.248 |
| 247.2 | Ag | -0.050 | 0.046 | -0.378 | 0.031 | -0.217 | -0.035 |
| 265.7 | Ag | 0.798 | 0.230 | -0.958 | -0.117 | 0.037 | -0.053 |
| 274.6 | Ag | 0.204 | 0.033 | 0.166 | 0.379 | -0.230 | 0.076 |
| 290.6 | Ag | 0.370 | 1.138 | 0.593 | 0.238 | -0.068 | -0.133 |
| 295.8 | Ag | -0.836 | -0.954 | 0.305 | 0.084 | -0.749 | 0.162 |
| 325.0 | Ag | 0.799 | 1.347 | -0.037 | 0.631 | 0.018 | -0.149 |
| 332.8 | Ag | 0.912 | 1.163 | 0.007 | -0.131 | 0.033 | 0.151 |
| 346.4 | Ag | 0.126 | -0.290 | 0.084 | 0.132 | 0.258 | -0.035 |
| 376.8 | Ag | -1.008 | -1.876 | -1.402 | -0.761 | 0.256 | -0.294 |
| 383.6 | Ag | -0.285 | -0.266 | -0.883 | -0.555 | -0.577 | -0.328 |
| 408.3 | Ag | -0.287 | 0.688 | -0.109 | -0.317 | 0.536 | -0.616 |
| 410.3 | Ag | -1.212 | -2.238 | -1.345 | 0.656 | -0.380 | 0.008 |
| 413.6 | Ag | 0.463 | 0.086 | -0.633 | -0.314 | -0.895 | 1.350 |
| 441.4 | Ag | -0.030 | -0.532 | -1.379 | -0.262 | 0.244 | -0.490 |
| 472.1 | Ag | 1.581 | 1.444 | 0.804 | 0.668 | 0.699 | 0.597 |
| 482.8 | Ag | -0.461 | -0.668 | -3.385 | -0.142 | 0.031 | -0.519 |
| 492.1 | Ag | 0.550 | 0.873 | 1.110 | 0.418 | -0.095 | -0.150 |
| 518.3 | Ag | -0.065 | 0.311 | -0.892 | -0.298 | -0.770 | 0.948 |
| 522.6 | Ag | 0.614 | 1.292 | 1.401 | 0.091 | -0.025 | -0.387 |
| 527.9 | Ag | 0.530 | 0.197 | -0.512 | 0.059 | 0.053 | -0.134 |
| 555.2 | Ag | 0.381 | -0.078 | -0.172 | -0.160 | -0.294 | 0.195 |
| 575.9 | Ag | 0.517 | -0.321 | 0.378 | -0.058 | 0.246 | 0.135 |
| 584.4 | Ag | -0.849 | 0.331 | -0.729 | 0.614 | -1.162 | 0.725 |
| 592.0 | Ag | 0.916 | 0.657 | 0.373 | -0.723 | -0.382 | 0.076 |
| 608.5 | Ag | 0.649 | 0.771 | 0.592 | -0.038 | -0.403 | 0.541 |
| 636.3 | Ag | -2.166 | -0.002 | -0.874 | 1.098 | -0.559 | 0.052 |
| 687.6 | Ag | 0.893 | -1.294 | -1.121 | -0.830 | 0.057 | -0.057 |
| 705.0 | Ag | 0.539 | 0.646 | 0.822 | -0.289 | 0.114 | -0.412 |
| 757.3 | Ag | -0.116 | 2.723 | 1.386 | 2.205 | -0.691 | 0.139 |

## The lines of a powder

A powder sees only a tensor's mean a and its anisotropy γ, summed in squares over any partners. The activity, here for each primitive cell, is 45a² + 7γ², and the depolarisation ratio is 3γ²/(45a² + 4γ²), which is 0.75 unless the mode keeps the whole symmetry. For the strongest line, at 410 cm⁻¹ (Ag), a² = 2.5544 and γ² = 2.6589 Å⁴/amu, so 45a² + 7γ² = 133.56. A line's area is the activity times (ν₀ − ν)⁴ (n + 1)/ν, where ν₀ is the laser's 18,797 cm⁻¹ and n is the mode's occupation, here 0.162 at 300 K. As the share of the light that is sent straight back, this line's is 76.0 × 10⁻⁹ per cm and steradian.

| cm⁻¹ | Symmetry | a² | γ² | Activity (Å⁴/amu) | Depolarisation | Area (strongest = 100) | Kinetic energy and motion |
| --- | --- | --- | --- | --- | --- | --- | --- |
| 97.7 | Ag | 0.0023 | 1.22 | 8.66 | 0.73 | 67.0 | O 55%, Cu 31% |
| 107.5 | Ag | 0.0136 | 0.254 | 2.39 | 0.47 | 15.6 | Cu 53%, Sn 21%, O 20% |
| 122.4 | Ag | 0.0396 | 0.444 | 4.88 | 0.37 | 25.3 | Cu 66%, Sn 24% |
| 131.4 | Ag | 0.167 | 0.586 | 11.6 | 0.18 | 53.2 | Cu 63%, Sn 17% |
| 136.4 | Ag | 0.0088 | 0.293 | 2.45 | 0.56 | 10.5 | Sn 64%, O 18% |
| 145.2 | Ag | 0.0097 | 0.464 | 3.68 | 0.61 | 14.1 | Cu 64%, Sn 27% |
| 157.4 | Ag | 0.0157 | 0.0695 | 1.19 | 0.21 | 4.0 | Sn 47%, Cu 26%, O 24% |
| 165.9 | Ag | 0.0635 | 2.18 | 18.1 | 0.56 | 55.4 | Sn 56%, O 28% |
| 180.1 | Ag | 0.0730 | 0.0973 | 3.97 | 0.08 | 10.6 | Sn 53%, Cu 32% |
| 200.9 | Ag | 0.0101 | 0.816 | 6.17 | 0.66 | 13.7 | Mn 31%, Sn 30%, O 26% |
| 213.8 | Ag | 0.0006 | 0.476 | 3.36 | 0.74 | 6.8 | Cu 38%, O 34%, Sn 20% |
| 228.6 | Ag | 0.0114 | 0.960 | 7.23 | 0.66 | 13.1 | Sn 41%, O 32%, Cu 25% |
| 232.5 | Ag | 0.590 | 0.627 | 31.0 | 0.06 | 54.4 | Sn 31%, Mn 31%, Cu 26% |
| 247.2 | Ag | 0.0162 | 0.296 | 2.80 | 0.46 | 4.5 | Cu 41%, Sn 34%, O 16% |
| 265.7 | Ag | 0.0005 | 2.46 | 17.3 | 0.75 | 24.6 | O 68% |
| 274.6 | Ag | 0.0180 | 0.630 | 5.22 | 0.57 | 7.1 | O 57%, Mn 21%, Sn 17% |
| 290.6 | Ag | 0.491 | 0.706 | 27.0 | 0.09 | 33.6 | O 46%, Sn 22%, Mn 20% |
| 295.8 | Ag | 0.245 | 3.23 | 33.7 | 0.40 | 40.7 | O 60%, Sn 18% |
| 325.0 | Ag | 0.494 | 2.72 | 41.3 | 0.25 | 43.3 | O 77% |
| 332.8 | Ag | 0.482 | 1.23 | 30.3 | 0.14 | 30.7 | O 75%, Mn 21% |
| 346.4 | Ag | 0.0007 | 0.414 | 2.93 | 0.74 | 2.8 | O 67%, Mn 21% |
| 376.8 | Ag | 2.04 | 2.76 | 111 | 0.08 | 94.0 | O 93% |
| 383.6 | Ag | 0.229 | 2.62 | 28.6 | 0.38 | 23.6 | O 88% |
| 408.3 | Ag | 0.0095 | 3.11 | 22.2 | 0.73 | 16.7 | O 95% |
| 410.3 | Ag | 2.55 | 2.66 | 134 | 0.06 | 100.0 | O 85% |
| 413.6 | Ag | 0.0008 | 9.10 | 63.7 | 0.75 | 47.2 | O 97%; stretches Mn–O |
| 441.4 | Ag | 0.418 | 2.50 | 36.3 | 0.26 | 24.6 | O 93% |
| 472.1 | Ag | 1.63 | 4.39 | 104 | 0.14 | 64.1 | O 94% |
| 482.8 | Ag | 2.26 | 8.86 | 164 | 0.19 | 98.0 | O 96% |
| 492.1 | Ag | 0.713 | 0.855 | 38.1 | 0.07 | 22.2 | O 95% |
| 518.3 | Ag | 0.0463 | 5.88 | 43.2 | 0.69 | 23.5 | O 92% |
| 522.6 | Ag | 1.22 | 1.02 | 61.8 | 0.05 | 33.2 | O 83%; stretches Mn–O |
| 527.9 | Ag | 0.0051 | 0.923 | 6.69 | 0.71 | 3.5 | O 86%; stretches Cu–O |
| 555.2 | Ag | 0.0019 | 0.712 | 5.07 | 0.73 | 2.5 | O 92%; stretches Cu–O |
| 575.9 | Ag | 0.0367 | 0.852 | 7.62 | 0.51 | 3.6 | O 98%; stretches Mn–O |
| 584.4 | Ag | 0.173 | 8.03 | 64.0 | 0.60 | 29.6 | O 95% |
| 592.0 | Ag | 0.421 | 2.25 | 34.7 | 0.24 | 15.8 | O 95%; stretches Cu–O |
| 608.5 | Ag | 0.450 | 1.39 | 30.0 | 0.16 | 13.2 | O 95% |
| 636.3 | Ag | 1.03 | 8.12 | 103 | 0.31 | 42.8 | O 96%; stretches Mn–O |
| 687.6 | Ag | 0.257 | 6.52 | 57.2 | 0.52 | 21.5 | O 94%; stretches Mn–O |
| 705.0 | Ag | 0.447 | 0.860 | 26.2 | 0.11 | 9.5 | O 94%; stretches Mn–O |
| 757.3 | Ag | 1.77 | 22.1 | 235 | 0.39 | 77.9 | O 95%; stretches Mn–O |

The Raman tensors are static ones, which hold for a laser well below the crystal's electronic transitions. On its k-mesh, r²SCAN+rVV10+U gives a gap of 1.19 eV and a smallest direct gap of 1.40 eV. The HSE06 run for the field gives a gap of 2.16 eV on its own mesh. The laser's 2.33 eV is above every gap calculated here, so the crystal is likely to absorb the light and scatter it resonantly.

These gaps are only a guide to where absorption starts, since semilocal functionals tend to make gaps too small, a k-mesh can miss the band edges, and excitons are left out. The modes' frequencies and symmetries don't depend on the laser, but the strengths are those of scattering far from resonance, and a spectrum measured with this laser may have different ones.

A band gap doesn't give the energies of any transitions within the d shell of Cu and the d shell of Mn, which can lie below it. One near the laser's energy could change the lines' strengths.

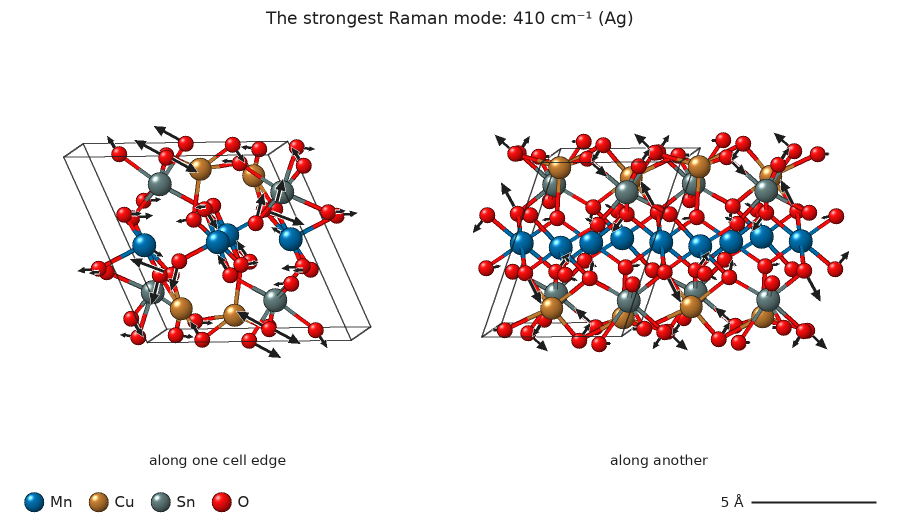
The strongest Raman mode of polymorph F1 of Mn2Cu2Sn2O9, at 410 cm⁻¹ (Ag). Its kinetic energy and motion: O 85%. The arrows give the atoms' displacements, much enlarged and seen along two edges of the cell. Those under 15% of the largest are left out.

With each line a Lorentzian of 6 cm⁻¹, an assumed width, the spectrum's peaks are as follows, in % of the tallest.

| cm⁻¹ | Height |
| --- | --- |
| 98 | 51.5 |
| 107 | 17.6 |
| 122 | 24.8 |
| 132 | 44.9 |
| 145 | 15.0 |
| 166 | 42.8 |
| 180 | 10.6 |
| 201 | 11.8 |
| 214 | 7.6 |
| 232 | 45.2 |
| 247 | 6.4 |
| 266 | 20.3 |
| 274 | 9.3 |
| 291 | 34.2 |
| 296 | 37.9 |
| 325 | 36.3 |
| 332 | 28.2 |
| 346 | 5.2 |
| 377 | 74.0 |
| 410 | 100.0 |
| 442 | 20.7 |
| 472 | 54.1 |
| 483 | 78.5 |
| 492 | 25.5 |
| 522 | 32.5 |
| 555 | 3.0 |
| 584 | 24.5 |
| 592 | 15.6 |
| 608 | 11.1 |
| 636 | 32.2 |
| 688 | 16.5 |
| 705 | 7.9 |
| 757 | 57.9 |

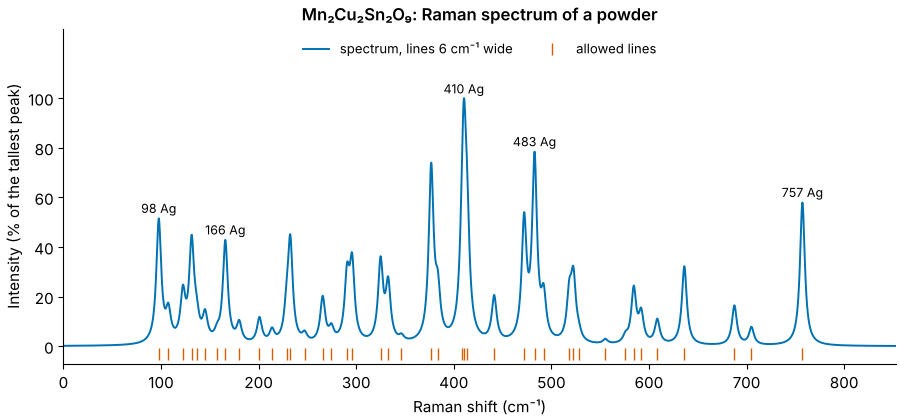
The Stokes Raman spectrum of a powder of polymorph F1 of Mn2Cu2Sn2O9, for a laser at 532 nm and 300 K, with resonance left out, with an assumed width of 6 cm⁻¹. The ticks mark every real line that symmetry allows.

## Error bars

Strong modes were repeated from a mesh of 6×4×4, which returned:

| cm⁻¹ | Symmetry | Q | At +Q | At −Q |
| --- | --- | --- | --- | --- |
| 757.3 | Ag | 0.2368 | 5.047757 4.495259 4.720415 -0.228470 -0.065653 0.062238 | 5.049709 4.445905 4.695427 -0.268202 -0.053269 0.059884 |
| 413.6 | Ag | 0.3016 | 5.049566 4.469501 4.696458 -0.251490 -0.069845 0.077352 | 5.038995 4.467633 4.710869 -0.244277 -0.049409 0.046451 |

For the mode at 757 cm⁻¹ (Ag), the tensor above, which is averaged over the symmetry, has a summed square of 20.07 Å⁴/amu. Times (8πQ/V)², with V = 332.09 Å³, that is 0.006445 for the change in ε∞. The repeat gives 0.006539, which differs by 2%, rounded up. For the mode at 414 cm⁻¹ (Ag), the tensor above, which is averaged over the symmetry, has a summed square of 6.069 Å⁴/amu. Times (8πQ/V)², with V = 332.09 Å³, that is 0.003161 for the change in ε∞. The repeat gives 0.003172, which differs by 1%, rounded up. The areas are uncertain by about as much.

The error bars are numerical, and rounded up. They leave out the functional's own error, which is usually the larger, and all effects of temperature.

```
Our DFT code, HSE06 with spin, ε∞ of a frozen mode: 30 atoms (P-1 at rest), 4×3×3 k-points, 500 eV, 8.2 min (median of 84 runs) on one NVIDIA H100 GPU
Our DFT code, HSE06 with spin, ε∞ of a frozen mode, from a finer mesh: 30 atoms (P-1 at rest), 6×4×4 k-points, 500 eV, 16.0 min (median of 4 runs) on one NVIDIA H100 GPU
```

## Limits

The polarisability is the static one. Widths are assumed, and overtones and longitudinal lines are left out.
